# Inelastic neutron scattering: TiSi3PbSe9, polymorph F2

The nominal charges in TiSi3PbSe9 are Ti +4, Si +4, Pb +2 and Se -2.

The phonons here are calculated in the learned interatomic potential that was used for the structure search.

A neutron that creates a phonon loses that phonon's energy, so the scattering at each momentum transfer Q maps the spectrum. For one mode of angular frequency ω and eigenvector e, the strength is |Σ b·exp(−Q·U·Q/2)·(Q·e)/√m|²·(n + 1)·ħ/(2ω). Σ runs over the primitive cell's N atoms, b is the natural element's coherent scattering length in pymatgen's table, U the atom's mean square displacement, m its mass and n the mode's occupation. The dynamical matrix is taken at Q with the atoms' positions in its phases, so e already holds the phase factor through which the atoms interfere. S(Q, E) is the sum of the strengths in an energy bin, averaged over the directions of Q, and divided by N and by the bin's width. Modes under 0.1 THz are left out.

Polymorph F2's values are those of ordering F2-1 (P-1, 56 atoms) alone. It stands for 100% of the weight at 300 K, which is its own and that of any other orderings that weren't calculated and are assigned to it. It is periodic, so disorder among the sites isn't included.

## Polymorph F2

The phonons are the learned potential's, from a supercell of 1568 atoms. In each of 40 shells of Q, 0.25 1/Å thick, 100 vectors were drawn at random. The table gives S(Q, E) in thousandths of fm² per meV and atom, averaged over ranges of Q in 1/Å. Empty rows are skipped. Below the optical modes the scattering comes from few of the vectors, and is the least sure. Warming fills the low modes, but its thermal factor also weakens every one-phonon line, so the warm spectrum can lie under the cold one at high energies.

| Energy (meV) | 20 K, Q 0 to 2 | 20 K, Q 2 to 4 | 20 K, Q 4 to 6 | 20 K, Q 6 to 8 | 20 K, Q 8 to 10 | 300 K, Q 2 to 10 |
| --- | --- | --- | --- | --- | --- | --- |
| 0.0 to 1.6 | 1.5 | 32.9 | 58.7 | 201.4 | 366.7 | 769.9 |
| 1.6 to 3.3 | 4.2 | 65.1 | 160.5 | 304.5 | 435.9 | 842.3 |
| 3.3 to 4.9 | 7.3 | 84.5 | 219.6 | 398.6 | 615.6 | 787.7 |
| 4.9 to 6.6 | 7.3 | 65.5 | 154.9 | 296.8 | 455.7 | 469.6 |
| 6.6 to 8.2 | 9.0 | 79.4 | 189.1 | 338.1 | 545.9 | 473.7 |
| 8.2 to 9.9 | 8.5 | 59.8 | 141.7 | 267.5 | 404.6 | 326.1 |
| 9.9 to 11.5 | 5.7 | 41.8 | 108.5 | 194.1 | 298.7 | 218.8 |
| 11.5 to 13.2 | 5.4 | 40.2 | 100.6 | 183.5 | 282.9 | 182.8 |
| 13.2 to 14.8 | 4.8 | 38.3 | 93.3 | 170.6 | 272.2 | 163.5 |
| 14.8 to 16.5 | 3.6 | 31.5 | 73.8 | 138.5 | 216.7 | 120.9 |
| 16.5 to 18.1 | 3.7 | 31.6 | 79.4 | 147.8 | 219.0 | 117.3 |
| 18.1 to 19.7 | 2.8 | 20.2 | 54.0 | 100.1 | 150.3 | 76.7 |
| 19.7 to 21.4 | 2.5 | 20.2 | 48.5 | 90.8 | 141.5 | 62.9 |
| 21.4 to 23.0 | 1.7 | 12.5 | 30.2 | 60.1 | 93.6 | 40.5 |
| 23.0 to 24.7 | 0.9 | 4.3 | 12.8 | 20.7 | 35.6 | 15.5 |
| 24.7 to 26.3 | 0.8 | 5.7 | 16.2 | 28.5 | 43.8 | 18.2 |
| 26.3 to 28.0 | 1.8 | 11.0 | 30.7 | 54.0 | 81.7 | 33.2 |
| 28.0 to 29.6 | 1.3 | 9.4 | 25.9 | 48.9 | 74.4 | 28.9 |
| 29.6 to 31.3 | 0.8 | 5.6 | 13.1 | 27.5 | 37.7 | 14.7 |
| 31.3 to 32.9 | 0.0 | 0.3 | 0.9 | 1.3 | 1.7 | 0.8 |
| 37.8 to 39.5 | 0.1 | 1.7 | 3.8 | 6.2 | 10.6 | 3.8 |
| 39.5 to 41.1 | 0.1 | 1.5 | 3.6 | 6.3 | 9.9 | 3.5 |
| 44.4 to 46.1 | 0.5 | 2.3 | 7.9 | 11.9 | 16.4 | 5.9 |
| 46.1 to 47.7 | 0.6 | 2.8 | 8.3 | 16.0 | 19.8 | 7.3 |
| 47.7 to 49.4 | 0.7 | 2.8 | 9.1 | 15.8 | 22.5 | 7.9 |
| 49.4 to 51.0 | 0.8 | 3.2 | 9.8 | 18.0 | 24.8 | 8.7 |
| 51.0 to 52.6 | 1.0 | 3.9 | 11.6 | 20.7 | 30.8 | 10.1 |
| 52.6 to 54.3 | 0.5 | 2.5 | 7.1 | 13.9 | 18.6 | 6.4 |
| 54.3 to 55.9 | 0.8 | 3.6 | 11.5 | 20.2 | 29.0 | 9.8 |
| 55.9 to 57.6 | 0.1 | 0.7 | 2.2 | 4.1 | 6.8 | 2.0 |
| 57.6 to 59.2 | 0.0 | 0.2 | 0.6 | 1.0 | 1.1 | 0.4 |
| 59.2 to 60.9 | 0.6 | 2.4 | 7.4 | 12.8 | 19.1 | 5.8 |
| 60.9 to 62.5 | 0.5 | 1.8 | 6.0 | 9.8 | 15.8 | 4.6 |
| 62.5 to 64.2 | 0.2 | 0.5 | 1.7 | 3.0 | 4.0 | 1.3 |

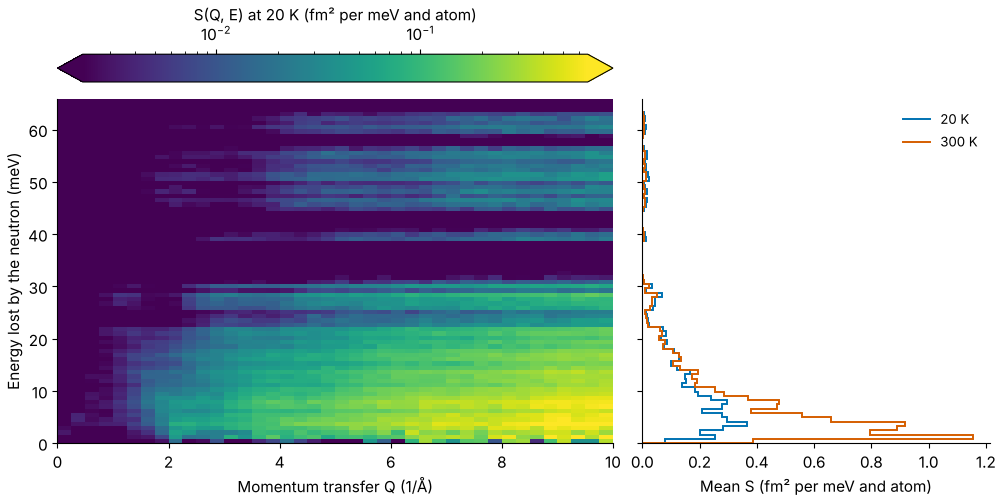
The coherent one-phonon scattering by a powder of F2 at 20 K (left, on a logarithmic scale), and its mean over Q from 2 to 10 1/Å at two temperatures (right). The speckle comes from sampling 100 vectors in each shell of Q.

These are the peaks of the mean spectrum at 20 K. A peak is a bin, 0.82 meV wide, that stands over three combined standard errors above the dip between it and any higher one. The search starts after the first bin that lies wholly above 0.1 THz, and at most the ten highest are listed.

| Energy (meV) | THz | S (fm² per meV and atom) | Standard error of S over ten batches of directions |
| --- | --- | --- | --- |
| 3.7 | 0.90 | 0.3639 | ±0.0094 |
| 7.8 | 1.89 | 0.2963 | ±0.0043 |
| 13.6 | 3.28 | 0.1670 | ±0.0022 |
| 16.0 | 3.88 | 0.1293 | ±0.0023 |
| 19.3 | 4.67 | 0.0851 | ±0.0015 |
| 21.0 | 5.07 | 0.0838 | ±0.0011 |
| 28.4 | 6.86 | 0.0682 | ±0.0011 |
| 30.0 | 7.26 | 0.0353 | ±0.0006 |
| 46.5 | 11.24 | 0.0169 | ±0.0005 |
| 50.6 | 12.23 | 0.0220 | ±0.0005 |

## Limits

As a test, six supercells were drawn from the harmonic phonons' own distribution of displacements, with zero-point motion. This is the rms force that the harmonic constants miss in them, as a share of the whole, at the first of 100, 300 and 600 K where it passes 40%. The test's supercell is smaller than the phonons', and has harmonic constants of its own. A large share need not shift an element's mean frequency much.

| T (K) | All atoms of F2 | Si | Ti | Se | Pb |
| --- | --- | --- | --- | --- | --- |
| 600 | 32% | 27% | 36% | 31% | 55% |

The bars cover the sampling alone. Incoherent scattering, absorption, scattering by several phonons and the modes' widths are left out, as is which Q and E an instrument can reach. For Pb in F2 55% of the rms force isn't harmonic at 600 K, so that element's motion is rough from there. No separate long-range electric term is added to the phonons, so the splitting of longitudinal from transverse optical modes is missing at Γ and rough near it.
